# Growing a film: the amorphous limit and substrates: Yb4Pb3Se3N12, polymorph S42

The nominal charges in Yb4Pb3Se3N12 are Yb +3, Pb +4, Se +4 and N -3.

Five copies of S1, of 132 atoms each, were melted in the learned potential at 3200 K, which is superheated and no melting point, and held there for 8 ps. Each liquid was relaxed as it stood, and also cooled from 2400 to 640 K at 55 K/ps and then relaxed.

To melt it, the crystal was expanded and heated in steps. The slowest element's mean square displacement in each step, as the median of the five, and then in each held liquid over its second half:
```
1200 K  0.72 Å²
1600 K  1.00 Å²
2000 K  1.09 Å²
2500 K  2.77 Å²
3200 K  7.10 Å²
in the liquids: 9.1 13.1 15.1 16.2 18.7 Å²
```

Energies in meV/atom at 0 K. Strongest Bragg peak (S1 has 0.78; above 0.5 not counted as a glass). Share of the nominal anions bonded to another one.
```
melt  quench   E - E(S1)  V/V(S1)  Bragg peak  paired anions
   1  at once     +160.6     1.23        0.15           0.86  not fully relaxed
   2  at once     +146.9     1.20        0.17           0.83  not fully relaxed
   3  at once     +152.3     1.13        0.19           0.83  not fully relaxed
   4  at once     +153.6     1.22        0.11           0.86  not fully relaxed
   5  at once     +184.5     1.18        0.20           0.86  not fully relaxed
   1  cooled      +108.0     1.21        0.14           0.86  not fully relaxed
   2  cooled      +121.6     1.17        0.22           0.83  not fully relaxed
   3  cooled      +112.1     1.19        0.18           0.83
   4  cooled      +110.0     1.23        0.21           0.86
   5  cooled       +92.5     1.21        0.18           0.86
at once: 5 glasses, lowest +146.9, mean +159.6, standard deviation 14.8
cooled: 5 glasses, lowest +92.5, mean +108.8, standard deviation 10.5
```

The samples are small and were cooled in picoseconds, so a real amorphous film would lie lower, and the limit is an upper bound. The standard deviation is between melts, and leaves out the error of the potential. Only lattices were compared, with nothing calculated of the interface or of reactions at it. Matches in large cells often arise by chance. The glasses have more bonds between anions than the crystal, so they aren't quite the same compound in another arrangement.

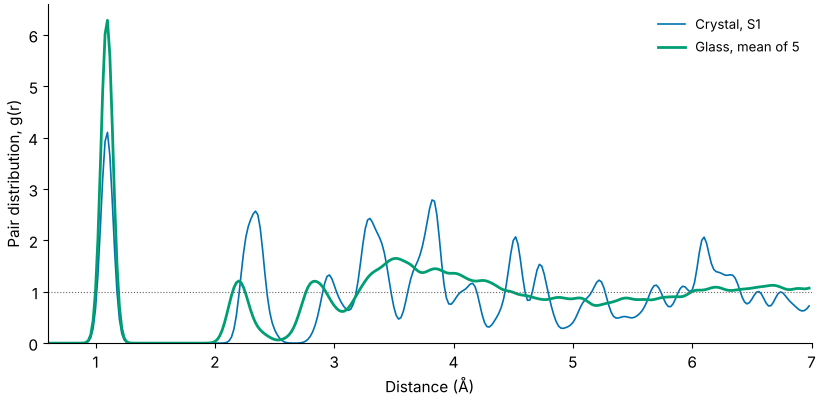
The pair distribution of all atoms in S1 and in the cooled glasses, broadened by 0.05 Å.

Each close polymorph's matches follow. Planes are indexed in the conventional cell on the first line, and a positive strain stretches the film.

```
S42: P1, a b c 3.903 4.699 27.263, angles 94.8 90.1 90.1, from DFT
substrate  face        film plane  cells, film:substrate  area (Å²)  film's strains (%)
CdTe       (1 1 1)     (0 0 1)                       2:2       36.9  +2.34 -1.83
SrTiO3     (0 0 1)     (0 1 0)                       1:7      106.3  +0.10 -0.20
NaCl       (0 0 1)     (0 1 -1)                      1:7      107.9  +0.80 +0.51
GaP        (1 1 0)     (0 1 0)                       1:5      104.6  -0.24 -1.48
Si         (1 1 0)     (0 1 0)                       1:5      104.4  -0.32 -1.56
CaF2       (1 1 0)     (0 1 0)                       1:5      103.6  -0.72 -1.95
substrates that match: 10 of 29, the first 6 shown
```

```
F1: C2, a b c 6.129 51.601 6.118, angles 90.0 102.9 90.0, from DFT, at this ordering's positions with shared sites taken as one
substrates that match: 0 of 29
```

```
S40: P1, a b c 3.912 4.673 27.431, angles 85.2 88.5 90.0, from DFT
substrate  face        film plane  cells, film:substrate  area (Å²)  film's strains (%)
CdTe       (1 1 1)     (0 0 1)                       2:2       36.9  +2.12 -1.29
SrTiO3     (1 1 0)     (0 1 1)                       1:5      107.4  +1.40 -1.30
NaCl       (0 0 1)     (0 1 1)                       1:7      107.9  +1.56 -1.03
GaP        (1 1 0)     (0 1 0)                       1:5      104.6  +0.10 -2.59
Si         (1 1 0)     (0 1 0)                       1:5      104.4  +0.01 -2.67
LiF        (0 0 1)     (0 1 2)                      1:14      110.7  +2.14 -1.81
substrates that match: 9 of 29, the first 6 shown
```

```
S26: P1, a b c 3.904 4.705 25.923, angles 90.5 90.3 90.1, from DFT
substrate  face        film plane  cells, film:substrate  area (Å²)  film's strains (%)
CdTe       (1 1 1)     (0 0 1)                       2:2       36.9  +2.32 -1.96
SrTiO3     (1 1 0)     (0 1 -2)                      1:5      107.4  +0.36 -0.33
NaCl       (0 0 1)     (0 1 -2)                      1:7      107.9  +0.65 -0.17
GaP        (1 1 1)     (0 1 -1)                      1:8      102.5  +1.33 -1.52
Si         (1 1 1)     (0 1 -1)                      1:8      102.3  +1.25 -1.60
CaF2       (0 0 1)     (0 1 -1)                      1:7      102.5  +1.88 -1.99
substrates that match: 10 of 29, the first 6 shown
```

```
S25: P1, a b c 6.111 6.115 26.477, angles 87.8 85.0 79.0, from DFT
substrate  face        film plane  cells, film:substrate  area (Å²)  film's strains (%)
CdTe       (1 1 1)     (0 0 1)                       2:4       73.7  +2.71 -2.19
substrates that match: 1 of 29
```

```
S34: P1, a b c 3.919 4.663 26.712, angles 91.9 91.1 90.0, from DFT
substrate  face        film plane  cells, film:substrate  area (Å²)  film's strains (%)
CdTe       (1 1 1)     (0 0 1)                       2:2       36.9  +1.94 -1.07
SrTiO3     (0 0 1)     (0 1 1)                       1:7      106.3  +0.76 -1.25
NaCl       (0 0 1)     (0 1 1)                       1:7      107.9  +1.49 -0.53
GaP        (1 1 0)     (0 1 0)                       1:5      104.6  +2.07 -2.09
Si         (1 1 0)     (0 1 0)                       1:5      104.4  +1.98 -2.17
CaF2       (1 1 0)     (0 1 0)                       1:5      103.6  +1.58 -2.56
substrates that match: 10 of 29, the first 6 shown
```

```
S21: P1, a b c 6.111 6.113 26.493, angles 93.2 96.4 101.0, from DFT
substrate  face        film plane  cells, film:substrate  area (Å²)  film's strains (%)
CdTe       (1 1 1)     (0 0 1)                       2:4       73.7  +2.73 -2.19
substrates that match: 1 of 29
```

```
S17: P1, a b c 3.886 4.687 26.145, angles 90.8 90.3 90.0, from DFT
substrate  face        film plane  cells, film:substrate  area (Å²)  film's strains (%)
CdTe       (1 1 1)     (0 0 1)                       2:2       36.9  +2.79 -1.57
SrTiO3     (1 1 0)     (0 1 -2)                      1:5      107.4  +0.34 -0.41
NaCl       (0 0 1)     (0 1 -2)                      1:7      107.9  +1.03 -0.66
GaP        (1 1 1)     (0 1 -1)                      1:8      102.5  +0.59 -1.07
Si         (0 0 1)     (0 1 1)                       1:7      103.4  +1.05 -1.14
CaF2       (1 1 1)     (0 1 0)                       1:8      101.5  +1.44 -1.54
substrates that match: 10 of 29, the first 6 shown
```

Those substrates' conventional cells, in Å, as relaxed in r²SCAN+rVV10:
```
CdTe     F-43m     6.523 6.523 6.523
SrTiO3   Pm-3m     3.897 3.897 3.897
NaCl     Fm-3m     5.551 5.551 5.551
GaP      F-43m     5.439 5.439 5.439
Si       Fd-3m     5.434 5.434 5.434
CaF2     Fm-3m     5.413 5.413 5.413
LiF      Fm-3m     3.977 3.977 3.977
```
